# The electronic properties of each polymorph of NaZn6Cu6Ag5I24

The nominal charges in NaZn6Cu6Ag5I24 are Na +1, Zn +2, Cu +1, Ag +1 and I -1. A search with a learned interatomic potential found its low states, of which a few were chosen to stand for the rest. The states were relaxed in DFT (VASP 6.6.1, r²SCAN+rVV10, PAW, a cutoff of 600 eV, no spin-orbit coupling and no U), keeping their symmetry. They were picked by the potential's energies, as the lowest states of the close polymorphs and of some unlike ones, with samples of the orderings, so some low states are left out. The relaxations used a coarser k-mesh than the final energies and bands. A structure is given by its space group, its conventional cell in Å and degrees, and one atom of each site, with its Wyckoff position and fractional coordinates. Wave vectors and meshes refer to the primitive cell that was calculated, which isn't always the one printed. An atom's neighbours are those within 1.2 times the distance of its nearest, with each distance scaled by the two atoms' covalent radii, and any within the sum of those radii.

The states, with their space group (at a looser tolerance than in the listed structures), their energy in meV per atom above the lowest in DFT and in the learned potential, their volume in Å³/atom, and their r²SCAN+rVV10 gap in eV:
F1-1 (one ordering of polymorph F1), P1: 0.0, 0.0, 32.98, 2.23 (3.82 in the hybrid)
F2-1 (one ordering of polymorph F2), P1: 0.0, +0.1, 32.42, 2.17 (3.77 in the hybrid)
F3-1 (one ordering of polymorph F3), P1: +0.5, +0.2, 32.89, 2.19 (3.80 in the hybrid)
F2-51 (an ordering of polymorph F2), P1: +1.2, +1.0, 32.78, 2.09 (3.72 in the hybrid)
S764 (an ordered state), P1: +1.6, +2.8, 32.96, 2.19 (3.78 in the hybrid)
F1-45 (an ordering of polymorph F1), P1: +1.7, +1.2, 32.94, 2.20 (3.82 in the hybrid)
F2-199 (an ordering of polymorph F2), P1: +2.1, +1.8, 32.76, 2.11 (3.73 in the hybrid)
S875 (an ordered state), P1: +2.2, +3.6, 32.60, 2.18 (3.79 in the hybrid)
S894 (an ordered state), P1: +2.4, +3.9, 32.95, 2.16 (3.76 in the hybrid)
S892 (an ordered state), P1: +2.5, +3.9, 32.97, 2.21 (3.83 in the hybrid)
S908 (an ordered state), P1: +2.6, +4.0, 32.92, 2.14 (3.75 in the hybrid)
F1-218 (an ordering of polymorph F1), P1: +2.6, +1.9, 32.92, 2.15 (3.77 in the hybrid)
F3-150 (an ordering of polymorph F3), P1: +2.9, +1.9, 32.84, 2.10 (3.71 in the hybrid)
S980 (an ordered state), P1: +3.2, +5.1, 32.86, 2.13 (3.74 in the hybrid)
F2-410 (an ordering of polymorph F2), P1: +3.4, +2.9, 32.70, 2.08 (3.70 in the hybrid)
F1-615 (an ordering of polymorph F1), P1: +3.5, +2.6, 32.77, 2.16 (3.76 in the hybrid)
F1-1151 (an ordering of polymorph F1), P1: +3.8, +3.4, 33.03, 2.18 (3.81 in the hybrid)
F2-495 (an ordering of polymorph F2), P1: +4.1, +4.2, 33.26, 2.14 (3.77 in the hybrid)
F1-1312 (an ordering of polymorph F1), P1: +4.4, +3.9, 33.08, 2.19 (3.81 in the hybrid)
F3-516 (an ordering of polymorph F3), P1: +4.8, +3.5, 32.88, 2.13 (3.74 in the hybrid)
S1238 (an ordered state), P1: +8.8, +14.4, 33.07, 2.24 (3.81 in the hybrid)
S1239 (an ordered state), I222: +10.2, +14.6, 32.69, 2.02 (3.66 in the hybrid)
F2-608 (an ordering of polymorph F2), P1: +11.6, +12.7, 33.02, 1.94 (3.54 in the hybrid)
S1262 (an ordered state), P1: +13.4, +18.9, 32.94, 1.50 (3.07 in the hybrid)
F3-865 (an ordering of polymorph F3), P1: +14.6, +15.0, 32.85, 1.92 (3.49 in the hybrid)
F1-SQS (a special quasirandom structure of polymorph F1), P1: +34.3, +35.9, 32.95, 1.37 (2.94 in the hybrid)
S2426-b (an ordered state of polymorph S2426), P1: +39.7, +49.5, 32.66, 1.04 (2.50 in the hybrid)
S2426-a (an ordered state of polymorph S2426), P1: +42.6, +52.1, 33.05, 1.01 (2.51 in the hybrid)
A state whose name ends in a letter was picked for DFT after the first search, and isn't in the final list of states.
The hybrid's share of exact exchange is 1/ε∞. For F2-1, F3-1, S875, S980, S1238, S1239, S1262, S2426-b, S2426-a, F3-865, F3-516, F1-1151, F2-608, F2-199, F2-410, F2-51, S764, S894, S892, S908, F3-150, F1-1312, F1-218, F1-615, F1-45, F2-495 and F1-SQS it was taken from another low structure's ε∞. Any other ordering takes its framework's.

The polymorphs in DFT, with the static energy of the lowest state calculated for each, in meV per atom above the lowest of all and then against the competing mixture:
F1: 0.0, +12.7
F2: 0.0, +12.8
F3: +0.5, +13.3
S764: +1.6, +14.3
S875: +2.2, +14.9
S894: +2.4, +15.1
S892: +2.5, +15.3
S908: +2.6, +15.3
S980: +3.2, +15.9
S1238: +8.8, +21.6
S1239: +10.2, +22.9
S1262: +13.4, +26.1
S2426: +39.7, +52.4
In static DFT NaZn6Cu6Ag5I24 lies 12.7 meV/atom above ZnI2, NaI, ZnAg2I4 and CuI, which are DFT's lowest mixture of the solids that the potential put in a mixture at any temperature. With the potential's free energies shifted by DFT, the lowest polymorph with DFT and its free energy above the products in meV per atom are F1 at +12.6 at 100 K, F2 at +10.6 at 300 K, F1 at +8.2 at 450 K, F3 at +5.9 at 600 K and F3 at +18.4 at 900 K. On that basis, at 100, 300 and 450 K NaZn6Cu6Ag5I24 is unstable, and would split into CuI, NaI, ZnAg2I4 and ZnI2; at 600 K it is unstable, and would split into AgI, CuI, Na2ZnI4 and ZnI2; at 900 K it is unstable, and would split into AgI, CuI, NaI and ZnI2 gas.

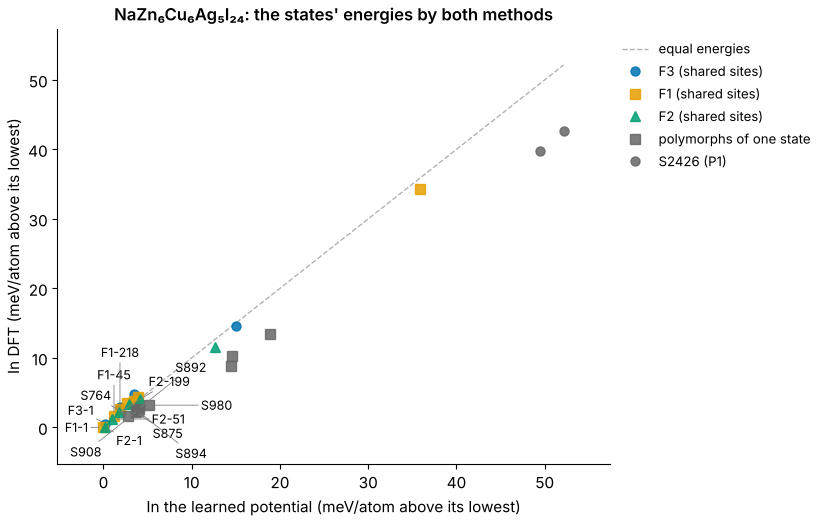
The static energies of the 28 states relaxed in r²SCAN+rVV10 against the learned potential's, by polymorph. Both put F1-1 lowest. After a common shift the two differ by 2.9 meV/atom, as a root mean square.

## Each polymorph's properties

Each polymorph has its own properties, averaged over its own orderings and no others. An ordering's share is the potential's, for all the orderings that it stands for, times the Boltzmann factor of what DFT changes in the energy of its cell. Where one ordering's DFT energy is rough, its polymorph keeps the potential's shares, and DFT moves no weight. An error of 1 meV per atom in a large cell is several kT, so DFT's shares can fall on one ordering by chance, and the average under the potential's own shares follows in brackets. The spread is that over the orderings. The polymorphs' properties are for static structures, with no thermal expansion and no shift of the gap by vibrations.

Polymorph F1 at 100 K: F1-1 98%, F1-45 1.8%. That is 1.0 effective orderings, and DFT moved 16% of the weight.
volume: 32.98 Å³/atom, spread 0.01 (32.97)
r²SCAN+rVV10 gap: 2.227 eV, spread 0.004 (2.222)
r²SCAN+rVV10 direct gap: 2.227 eV, spread 0.004 (2.222)
gap in the hybrid: 3.820 eV, spread 0.002 (3.818)
mean inverse hole mass: 0.93 per electron mass, spread 0.00 (0.92)
mean inverse electron mass: 4.02 per electron mass, spread 0.00 (4.02)
framework's ε∞: 4.65

Polymorph F1 at 200 K: F1-1 50%, F1-45 32%, F1-218 12%, F1-615 3.9%, F1-1151 1.7%. That is 2.7 effective orderings, and DFT moved 31% of the weight.
volume: 32.95 Å³/atom, spread 0.04 (32.92)
r²SCAN+rVV10 gap: 2.207 eV, spread 0.027 (2.187)
r²SCAN+rVV10 direct gap: 2.207 eV, spread 0.027 (2.187)
gap in the hybrid: 3.810 eV, spread 0.019 (3.797)
mean inverse hole mass: 0.91 per electron mass, spread 0.02 (0.89)
mean inverse electron mass: 4.01 per electron mass, spread 0.03 (4.00)
framework's ε∞: 4.65, over 50% of the weight

Polymorph F1 at 300 K: F1-45 31%, F1-218 26%, F1-615 17%, F1-1 15%, F1-1151 8.5%. That is 4.4 effective orderings, and DFT moved 16% of the weight.
volume: 32.92 Å³/atom, spread 0.08 (32.90)
r²SCAN+rVV10 gap: 2.183 eV, spread 0.029 (2.173)
r²SCAN+rVV10 direct gap: 2.183 eV, spread 0.029 (2.173)
gap in the hybrid: 3.794 eV, spread 0.025 (3.785)
mean inverse hole mass: 0.89 per electron mass, spread 0.03 (0.88)
mean inverse electron mass: 3.98 per electron mass, spread 0.05 (3.97)
framework's ε∞: 4.65, over 15% of the weight

Polymorph F1 at 450 K: F1-218 27%, F1-615 27%, F1-45 19%, F1-1151 15%, F1-1312 6.4%. That is 4.6 effective orderings, and DFT moved 10% of the weight.
volume: 32.91 Å³/atom, spread 0.10 (32.89)
r²SCAN+rVV10 gap: 2.173 eV, spread 0.024 (2.169)
r²SCAN+rVV10 direct gap: 2.173 eV, spread 0.024 (2.169)
gap in the hybrid: 3.787 eV, spread 0.024 (3.782)
mean inverse hole mass: 0.88 per electron mass, spread 0.02 (0.87)
mean inverse electron mass: 3.95 per electron mass, spread 0.07 (3.95)
framework's ε∞: 4.65, over 4.2% of the weight

Polymorph F1 at 600 K: F1-615 31%, F1-218 24%, F1-1151 18%, F1-45 13%, F1-1312 11%. That is 4.6 effective orderings, and DFT moved 7.4% of the weight.
volume: 32.92 Å³/atom, spread 0.11 (32.90)
r²SCAN+rVV10 gap: 2.172 eV, spread 0.021 (2.169)
r²SCAN+rVV10 direct gap: 2.172 eV, spread 0.021 (2.169)
gap in the hybrid: 3.786 eV, spread 0.023 (3.782)
mean inverse hole mass: 0.87 per electron mass, spread 0.02 (0.87)
mean inverse electron mass: 3.93 per electron mass, spread 0.07 (3.94)
framework's ε∞: 4.65, over 2.0% of the weight

Polymorph F1 at 750 K: F1-615 30%, F1-218 21%, F1-1312 20%, F1-1151 18%, F1-45 10%. That is 4.6 effective orderings, and DFT moved 5.9% of the weight.
volume: 32.93 Å³/atom, spread 0.12 (32.92)
r²SCAN+rVV10 gap: 2.173 eV, spread 0.019 (2.171)
r²SCAN+rVV10 direct gap: 2.173 eV, spread 0.019 (2.171)
gap in the hybrid: 3.787 eV, spread 0.023 (3.785)
mean inverse hole mass: 0.87 per electron mass, spread 0.02 (0.87)
mean inverse electron mass: 3.92 per electron mass, spread 0.07 (3.92)
framework's ε∞: 4.65, over 1.1% of the weight

Polymorph F1 at 900 K: F1-1312 36%, F1-615 25%, F1-218 16%, F1-1151 16%, F1-45 6.8%. That is 4.1 effective orderings, and DFT moved 4.8% of the weight.
volume: 32.96 Å³/atom, spread 0.12 (32.95)
r²SCAN+rVV10 gap: 2.176 eV, spread 0.018 (2.174)
r²SCAN+rVV10 direct gap: 2.176 eV, spread 0.018 (2.174)
gap in the hybrid: 3.792 eV, spread 0.022 (3.790)
mean inverse hole mass: 0.87 per electron mass, spread 0.02 (0.87)
mean inverse electron mass: 3.90 per electron mass, spread 0.07 (3.90)
framework's ε∞: 4.65, over 0.7% of the weight

Polymorph F1 at 1050 K: F1-1312 56%, F1-615 18%, F1-1151 11%, F1-218 10%, F1-45 4.2%. That is 2.7 effective orderings, and DFT moved 3.4% of the weight.
volume: 33.00 Å³/atom, spread 0.12 (32.99)
r²SCAN+rVV10 gap: 2.180 eV, spread 0.016 (2.179)
r²SCAN+rVV10 direct gap: 2.180 eV, spread 0.016 (2.179)
gap in the hybrid: 3.798 eV, spread 0.021 (3.796)
mean inverse hole mass: 0.88 per electron mass, spread 0.02 (0.88)
mean inverse electron mass: 3.87 per electron mass, spread 0.07 (3.88)
framework's ε∞: 4.65, over 0.4% of the weight

Polymorph F1 at 1200 K: F1-1312 73%, F1-615 11%, F1-1151 7.1%, F1-218 6.2%, F1-45 2.3%. That is 1.8 effective orderings, and DFT moved 2.1% of the weight.
volume: 33.03 Å³/atom, spread 0.10 (33.02)
r²SCAN+rVV10 gap: 2.184 eV, spread 0.014 (2.184)
r²SCAN+rVV10 direct gap: 2.184 eV, spread 0.014 (2.184)
gap in the hybrid: 3.803 eV, spread 0.018 (3.802)
mean inverse hole mass: 0.88 per electron mass, spread 0.02 (0.88)
mean inverse electron mass: 3.85 per electron mass, spread 0.06 (3.86)
framework's ε∞: 4.65, over 0.2% of the weight

Polymorph F1 at 1500 K: F1-1312 90%, F1-615 4.1%, F1-1151 2.7%, F1-218 2.1%. That is 1.2 effective orderings, and DFT moved 0.7% of the weight.
volume: 33.06 Å³/atom, spread 0.07 (33.06)
r²SCAN+rVV10 gap: 2.188 eV, spread 0.009 (2.188)
r²SCAN+rVV10 direct gap: 2.188 eV, spread 0.009 (2.188)
gap in the hybrid: 3.808 eV, spread 0.011 (3.808)
mean inverse hole mass: 0.89 per electron mass, spread 0.01 (0.89)
mean inverse electron mass: 3.84 per electron mass, spread 0.04 (3.84)
framework's ε∞: 4.65, over 0.1% of the weight

Polymorph F1 at 1800 K: F1-1312 96%, F1-615 1.7%, F1-1151 1.1%. That is 1.1 effective orderings, and DFT moved 0.2% of the weight.
volume: 33.07 Å³/atom, spread 0.04 (33.07)
r²SCAN+rVV10 gap: 2.190 eV, spread 0.006 (2.190)
r²SCAN+rVV10 direct gap: 2.190 eV, spread 0.006 (2.190)
gap in the hybrid: 3.810 eV, spread 0.007 (3.810)
mean inverse hole mass: 0.89 per electron mass, spread 0.01 (0.89)
mean inverse electron mass: 3.83 per electron mass, spread 0.02 (3.83)
framework's ε∞: 4.65, for under 0.05% of the weight

Polymorph F2 at 100 K: F2-1 85%, F2-51 15%. That is 1.4 effective orderings, and DFT moved 29% of the weight.
volume: 32.47 Å³/atom, spread 0.13 (32.58)
r²SCAN+rVV10 gap: 2.157 eV, spread 0.029 (2.134)
r²SCAN+rVV10 direct gap: 2.157 eV, spread 0.029 (2.134)
gap in the hybrid: 3.763 eV, spread 0.020 (3.747)
mean inverse hole mass: 0.92 per electron mass, spread 0.02 (0.91)
mean inverse electron mass: 3.99 per electron mass, spread 0.01 (3.98)

Polymorph F2 at 200 K: F2-51 50%, F2-1 33%, F2-199 15%. That is 2.6 effective orderings, and DFT moved 16% of the weight.
volume: 32.66 Å³/atom, spread 0.17 (32.71)
r²SCAN+rVV10 gap: 2.118 eV, spread 0.037 (2.106)
r²SCAN+rVV10 direct gap: 2.118 eV, spread 0.037 (2.106)
gap in the hybrid: 3.737 eV, spread 0.025 (3.729)
mean inverse hole mass: 0.90 per electron mass, spread 0.03 (0.90)
mean inverse electron mass: 3.97 per electron mass, spread 0.02 (3.97)

Polymorph F2 at 300 K: F2-51 48%, F2-199 31%, F2-1 15%, F2-410 4.7%, F2-495 1.8%. That is 2.9 effective orderings, and DFT moved 10% of the weight.
volume: 32.73 Å³/atom, spread 0.14 (32.74)
r²SCAN+rVV10 gap: 2.106 eV, spread 0.028 (2.102)
r²SCAN+rVV10 direct gap: 2.106 eV, spread 0.028 (2.102)
gap in the hybrid: 3.729 eV, spread 0.020 (3.726)
mean inverse hole mass: 0.90 per electron mass, spread 0.03 (0.90)
mean inverse electron mass: 3.97 per electron mass, spread 0.03 (3.97)

Polymorph F2 at 450 K: F2-199 40%, F2-51 36%, F2-410 11%, F2-1 6.7%, F2-495 6.1%. That is 3.2 effective orderings, and DFT moved 7.1% of the weight.
volume: 32.77 Å³/atom, spread 0.15 (32.77)
r²SCAN+rVV10 gap: 2.103 eV, spread 0.024 (2.101)
r²SCAN+rVV10 direct gap: 2.103 eV, spread 0.024 (2.101)
gap in the hybrid: 3.727 eV, spread 0.022 (3.726)
mean inverse hole mass: 0.91 per electron mass, spread 0.04 (0.91)
mean inverse electron mass: 3.96 per electron mass, spread 0.06 (3.97)

Polymorph F2 at 600 K: F2-199 40%, F2-51 28%, F2-410 14%, F2-495 10%, F2-608 4.1%. That is 3.7 effective orderings, and DFT moved 7.1% of the weight.
volume: 32.81 Å³/atom, spread 0.18 (32.79)
r²SCAN+rVV10 gap: 2.096 eV, spread 0.039 (2.099)
r²SCAN+rVV10 direct gap: 2.096 eV, spread 0.039 (2.099)
gap in the hybrid: 3.721 eV, spread 0.043 (3.724)
mean inverse hole mass: 0.91 per electron mass, spread 0.05 (0.91)
mean inverse electron mass: 3.94 per electron mass, spread 0.11 (3.96)

Polymorph F2 at 750 K: F2-199 33%, F2-51 20%, F2-608 19%, F2-410 14%, F2-495 11%. That is 4.5 effective orderings, and DFT moved 12% of the weight.
volume: 32.85 Å³/atom, spread 0.19 (32.82)
r²SCAN+rVV10 gap: 2.072 eV, spread 0.069 (2.088)
r²SCAN+rVV10 direct gap: 2.072 eV, spread 0.069 (2.088)
gap in the hybrid: 3.693 eV, spread 0.078 (3.711)
mean inverse hole mass: 0.91 per electron mass, spread 0.05 (0.91)
mean inverse electron mass: 3.87 per electron mass, spread 0.18 (3.92)

Polymorph F2 at 900 K: F2-608 45%, F2-199 22%, F2-51 12%, F2-410 10%, F2-495 9.4%. That is 3.5 effective orderings, and DFT moved 17% of the weight.
volume: 32.91 Å³/atom, spread 0.18 (32.87)
r²SCAN+rVV10 gap: 2.030 eV, spread 0.085 (2.057)
r²SCAN+rVV10 direct gap: 2.030 eV, spread 0.085 (2.057)
gap in the hybrid: 3.644 eV, spread 0.098 (3.675)
mean inverse hole mass: 0.91 per electron mass, spread 0.04 (0.91)
mean inverse electron mass: 3.76 per electron mass, spread 0.22 (3.83)

Polymorph F2 at 1050 K: F2-608 67%, F2-199 13%, F2-410 6.6%, F2-51 6.4%, F2-495 6.2%. That is 2.1 effective orderings, and DFT moved 15% of the weight.
volume: 32.96 Å³/atom, spread 0.15 (32.93)
r²SCAN+rVV10 gap: 1.992 eV, spread 0.081 (2.016)
r²SCAN+rVV10 direct gap: 1.992 eV, spread 0.081 (2.016)
gap in the hybrid: 3.600 eV, spread 0.092 (3.628)
mean inverse hole mass: 0.91 per electron mass, spread 0.03 (0.91)
mean inverse electron mass: 3.66 per electron mass, spread 0.21 (3.73)

Polymorph F2 at 1200 K: F2-608 81%, F2-199 7.1%, F2-410 3.9%, F2-495 3.9%, F2-51 3.3%. That is 1.5 effective orderings, and DFT moved 10% of the weight.
volume: 32.99 Å³/atom, spread 0.11 (32.97)
r²SCAN+rVV10 gap: 1.968 eV, spread 0.067 (1.984)
r²SCAN+rVV10 direct gap: 1.968 eV, spread 0.067 (1.984)
gap in the hybrid: 3.573 eV, spread 0.076 (3.591)
mean inverse hole mass: 0.90 per electron mass, spread 0.03 (0.90)
mean inverse electron mass: 3.60 per electron mass, spread 0.17 (3.64)

Polymorph F2 at 1500 K: F2-608 93%, F2-199 2.5%, F2-495 1.6%, F2-410 1.5%, F2-51 1.1%. That is 1.1 effective orderings, and DFT moved 3.3% of the weight.
volume: 33.01 Å³/atom, spread 0.07 (33.00)
r²SCAN+rVV10 gap: 1.948 eV, spread 0.043 (1.953)
r²SCAN+rVV10 direct gap: 1.948 eV, spread 0.043 (1.953)
gap in the hybrid: 3.550 eV, spread 0.049 (3.556)
mean inverse hole mass: 0.90 per electron mass, spread 0.02 (0.90)
mean inverse electron mass: 3.55 per electron mass, spread 0.11 (3.56)

Polymorph F2 at 1800 K: F2-608 97%, F2-199 1.1%. That is 1.1 effective orderings, and DFT moved 1.2% of the weight.
volume: 33.01 Å³/atom, spread 0.05 (33.01)
r²SCAN+rVV10 gap: 1.941 eV, spread 0.030 (1.944)
r²SCAN+rVV10 direct gap: 1.941 eV, spread 0.030 (1.944)
gap in the hybrid: 3.543 eV, spread 0.034 (3.545)
mean inverse hole mass: 0.90 per electron mass, spread 0.01 (0.90)
mean inverse electron mass: 3.53 per electron mass, spread 0.07 (3.54)

Polymorph F3 at 100 K: F3-1 99%. That is 1.0 effective orderings, and DFT moved 12% of the weight.
volume: 32.89 Å³/atom, spread 0.00 (32.88)
r²SCAN+rVV10 gap: 2.189 eV, spread 0.007 (2.179)
r²SCAN+rVV10 direct gap: 2.189 eV, spread 0.007 (2.179)
gap in the hybrid: 3.801 eV, spread 0.007 (3.791)
mean inverse hole mass: 0.92 per electron mass, spread 0.00 (0.93)
mean inverse electron mass: 3.98 per electron mass, spread 0.00 (3.98)

Polymorph F3 at 200 K: F3-1 74%, F3-150 25%. That is 1.6 effective orderings, and DFT moved 36% of the weight.
volume: 32.88 Å³/atom, spread 0.02 (32.86)
r²SCAN+rVV10 gap: 2.167 eV, spread 0.039 (2.135)
r²SCAN+rVV10 direct gap: 2.167 eV, spread 0.039 (2.135)
gap in the hybrid: 3.779 eV, spread 0.038 (3.748)
mean inverse hole mass: 0.93 per electron mass, spread 0.01 (0.93)
mean inverse electron mass: 3.98 per electron mass, spread 0.01 (3.97)

Polymorph F3 at 300 K: F3-150 55%, F3-1 38%, F3-516 6.7%. That is 2.2 effective orderings, and DFT moved 21% of the weight.
volume: 32.86 Å³/atom, spread 0.02 (32.85)
r²SCAN+rVV10 gap: 2.136 eV, spread 0.042 (2.120)
r²SCAN+rVV10 direct gap: 2.136 eV, spread 0.042 (2.120)
gap in the hybrid: 3.749 eV, spread 0.042 (3.733)
mean inverse hole mass: 0.93 per electron mass, spread 0.03 (0.92)
mean inverse electron mass: 3.97 per electron mass, spread 0.02 (3.97)

Polymorph F3 at 450 K: F3-150 64%, F3-516 20%, F3-1 16%. That is 2.1 effective orderings, and DFT moved 8.0% of the weight.
volume: 32.86 Å³/atom, spread 0.02 (32.86)
r²SCAN+rVV10 gap: 2.119 eV, spread 0.034 (2.115)
r²SCAN+rVV10 direct gap: 2.119 eV, spread 0.034 (2.115)
gap in the hybrid: 3.732 eV, spread 0.034 (3.728)
mean inverse hole mass: 0.91 per electron mass, spread 0.05 (0.91)
mean inverse electron mass: 3.96 per electron mass, spread 0.04 (3.95)

Polymorph F3 at 600 K: F3-150 58%, F3-516 30%, F3-1 8.4%, F3-865 4.0%. That is 2.3 effective orderings, and DFT moved 7.1% of the weight.
volume: 32.86 Å³/atom, spread 0.02 (32.86)
r²SCAN+rVV10 gap: 2.109 eV, spread 0.046 (2.112)
r²SCAN+rVV10 direct gap: 2.109 eV, spread 0.046 (2.112)
gap in the hybrid: 3.719 eV, spread 0.053 (3.724)
mean inverse hole mass: 0.90 per electron mass, spread 0.06 (0.89)
mean inverse electron mass: 3.94 per electron mass, spread 0.06 (3.94)

Polymorph F3 at 750 K: F3-150 46%, F3-516 32%, F3-865 18%, F3-1 4.8%. That is 2.9 effective orderings, and DFT moved 11% of the weight.
volume: 32.86 Å³/atom, spread 0.02 (32.86)
r²SCAN+rVV10 gap: 2.080 eV, spread 0.079 (2.100)
r²SCAN+rVV10 direct gap: 2.080 eV, spread 0.079 (2.100)
gap in the hybrid: 3.686 eV, spread 0.094 (3.709)
mean inverse hole mass: 0.87 per electron mass, spread 0.08 (0.88)
mean inverse electron mass: 3.90 per electron mass, spread 0.10 (3.92)

Polymorph F3 at 900 K: F3-865 42%, F3-150 30%, F3-516 26%, F3-1 2.6%. That is 3.0 effective orderings, and DFT moved 18% of the weight.
volume: 32.86 Å³/atom, spread 0.01 (32.86)
r²SCAN+rVV10 gap: 2.033 eV, spread 0.099 (2.067)
r²SCAN+rVV10 direct gap: 2.033 eV, spread 0.099 (2.067)
gap in the hybrid: 3.628 eV, spread 0.119 (3.669)
mean inverse hole mass: 0.83 per electron mass, spread 0.08 (0.85)
mean inverse electron mass: 3.84 per electron mass, spread 0.12 (3.88)

Polymorph F3 at 1050 K: F3-865 65%, F3-150 17%, F3-516 17%, F3-1 1.2%. That is 2.1 effective orderings, and DFT moved 17% of the weight.
volume: 32.86 Å³/atom, spread 0.01 (32.86)
r²SCAN+rVV10 gap: 1.987 eV, spread 0.096 (2.020)
r²SCAN+rVV10 direct gap: 1.987 eV, spread 0.096 (2.020)
gap in the hybrid: 3.573 eV, spread 0.115 (3.613)
mean inverse hole mass: 0.80 per electron mass, spread 0.07 (0.82)
mean inverse electron mass: 3.79 per electron mass, spread 0.11 (3.82)

Polymorph F3 at 1200 K: F3-865 80%, F3-516 10%, F3-150 9.3%. That is 1.5 effective orderings, and DFT moved 11% of the weight.
volume: 32.86 Å³/atom, spread 0.01 (32.86)
r²SCAN+rVV10 gap: 1.958 eV, spread 0.081 (1.980)
r²SCAN+rVV10 direct gap: 1.958 eV, spread 0.081 (1.980)
gap in the hybrid: 3.537 eV, spread 0.097 (3.564)
mean inverse hole mass: 0.78 per electron mass, spread 0.06 (0.79)
mean inverse electron mass: 3.75 per electron mass, spread 0.09 (3.78)

Polymorph F3 at 1500 K: F3-865 93%, F3-516 4.1%, F3-150 3.1%. That is 1.2 effective orderings, and DFT moved 4.1% of the weight.
volume: 32.85 Å³/atom, spread 0.01 (32.85)
r²SCAN+rVV10 gap: 1.932 eV, spread 0.052 (1.940)
r²SCAN+rVV10 direct gap: 1.932 eV, spread 0.052 (1.940)
gap in the hybrid: 3.506 eV, spread 0.063 (3.516)
mean inverse hole mass: 0.76 per electron mass, spread 0.04 (0.77)
mean inverse electron mass: 3.72 per electron mass, spread 0.06 (3.73)

Polymorph F3 at 1800 K: F3-865 97%, F3-516 1.9%, F3-150 1.3%. That is 1.1 effective orderings, and DFT moved 1.6% of the weight.
volume: 32.85 Å³/atom, spread 0.00 (32.85)
r²SCAN+rVV10 gap: 1.924 eV, spread 0.036 (1.927)
r²SCAN+rVV10 direct gap: 1.924 eV, spread 0.036 (1.927)
gap in the hybrid: 3.496 eV, spread 0.043 (3.500)
mean inverse hole mass: 0.76 per electron mass, spread 0.02 (0.76)
mean inverse electron mass: 3.71 per electron mass, spread 0.04 (3.72)

Polymorph S764, which is taken as one ordered structure:
volume: 32.96 Å³/atom
r²SCAN+rVV10 gap: 2.188 eV
r²SCAN+rVV10 direct gap: 2.188 eV
gap in the hybrid: 3.777 eV
mean inverse hole mass: 0.97 per electron mass
mean inverse electron mass: 3.98 per electron mass

Polymorph S875, which is taken as one ordered structure:
volume: 32.60 Å³/atom
r²SCAN+rVV10 gap: 2.185 eV
r²SCAN+rVV10 direct gap: 2.185 eV
gap in the hybrid: 3.785 eV
mean inverse hole mass: 0.78 per electron mass
mean inverse electron mass: 3.92 per electron mass

Polymorph S894, which is taken as one ordered structure:
volume: 32.95 Å³/atom
r²SCAN+rVV10 gap: 2.158 eV
r²SCAN+rVV10 direct gap: 2.158 eV
gap in the hybrid: 3.761 eV
mean inverse hole mass: 1.02 per electron mass
mean inverse electron mass: 3.97 per electron mass

Polymorph S892, which is taken as one ordered structure:
volume: 32.97 Å³/atom
r²SCAN+rVV10 gap: 2.213 eV
r²SCAN+rVV10 direct gap: 2.213 eV
gap in the hybrid: 3.830 eV
mean inverse hole mass: 0.75 per electron mass
mean inverse electron mass: 3.77 per electron mass

Polymorph S908, which is taken as one ordered structure:
volume: 32.92 Å³/atom
r²SCAN+rVV10 gap: 2.135 eV
r²SCAN+rVV10 direct gap: 2.135 eV
gap in the hybrid: 3.748 eV
mean inverse hole mass: 0.83 per electron mass
mean inverse electron mass: 3.97 per electron mass

Polymorph S980, which is taken as one ordered structure:
volume: 32.86 Å³/atom
r²SCAN+rVV10 gap: 2.131 eV
r²SCAN+rVV10 direct gap: 2.131 eV
gap in the hybrid: 3.737 eV
mean inverse hole mass: 0.92 per electron mass
mean inverse electron mass: 3.95 per electron mass

Polymorph S1238, which is taken as one ordered structure:
volume: 33.07 Å³/atom
r²SCAN+rVV10 gap: 2.239 eV
r²SCAN+rVV10 direct gap: 2.239 eV
gap in the hybrid: 3.815 eV
mean inverse hole mass: 0.81 per electron mass
mean inverse electron mass: 3.50 per electron mass

Polymorph S1239, which is taken as one ordered structure:
volume: 32.69 Å³/atom
r²SCAN+rVV10 gap: 2.025 eV
r²SCAN+rVV10 direct gap: 2.025 eV
gap in the hybrid: 3.661 eV
mean inverse hole mass: 1.05 per electron mass
mean inverse electron mass: 3.54 per electron mass

Polymorph S1262, which is taken as one ordered structure:
volume: 32.94 Å³/atom
r²SCAN+rVV10 gap: 1.502 eV
r²SCAN+rVV10 direct gap: 1.502 eV
gap in the hybrid: 3.069 eV
mean inverse hole mass: 0.78 per electron mass
mean inverse electron mass: 3.58 per electron mass

Polymorph S2426, which is taken as one ordered structure, from its state S2426-a:
volume: 33.05 Å³/atom
r²SCAN+rVV10 gap: 1.012 eV
r²SCAN+rVV10 direct gap: 1.050 eV
gap in the hybrid: 2.506 eV
mean inverse hole mass: 0.54 per electron mass
mean inverse electron mass: 2.40 per electron mass

The average r²SCAN+rVV10 gap of polymorph F3 at 300 K, as each ordering's share times its value:
F3-150: 0.5534 × 2.101 = 1.1629
F3-1: 0.3794 × 2.190 = 0.8308
F3-516: 0.0672 × 2.126 = 0.1428
The sum is 2.1364 over shares of 1.0000, which gives 2.136 eV.

The average r²SCAN+rVV10 gap of polymorph F3 at 900 K, as each ordering's share times its value:
F3-865: 0.4186 × 1.917 = 0.8025
F3-150: 0.3002 × 2.101 = 0.6308
F3-516: 0.2557 × 2.126 = 0.5436
F3-1: 0.0255 × 2.190 = 0.0559
The sum is 2.0328 over shares of 1.0000, which gives 2.033 eV.

The average r²SCAN+rVV10 gap of polymorph F1 at 300 K, as each ordering's share times its value:
F1-45: 0.3138 × 2.203 = 0.6914
F1-218: 0.2640 × 2.147 = 0.5668
F1-615: 0.1664 × 2.162 = 0.3597
F1-1: 0.1514 × 2.228 = 0.3373
F1-1151: 0.0846 × 2.180 = 0.1845
F1-1312: 0.0198 × 2.191 = 0.0434
The sum is 2.1830 over shares of 1.0000, which gives 2.183 eV.

The average r²SCAN+rVV10 gap of polymorph F1 at 900 K, as each ordering's share times its value:
F1-1312: 0.3566 × 2.191 = 0.7812
F1-615: 0.2517 × 2.162 = 0.5441
F1-218: 0.1586 × 2.147 = 0.3405
F1-1151: 0.1582 × 2.180 = 0.3449
F1-45: 0.0682 × 2.203 = 0.1503
F1-1: 0.0067 × 2.228 = 0.0150
The sum is 2.1759 over shares of 1.0000, which gives 2.176 eV.

The average r²SCAN+rVV10 gap of polymorph F2 at 300 K, as each ordering's share times its value:
F2-51: 0.4773 × 2.087 = 0.9963
F2-199: 0.3104 × 2.105 = 0.6535
F2-1: 0.1474 × 2.169 = 0.3198
F2-410: 0.0471 × 2.084 = 0.0982
F2-495: 0.0177 × 2.141 = 0.0380
The sum is 2.1058 over shares of 1.0000, which gives 2.106 eV.

The average r²SCAN+rVV10 gap of polymorph F2 at 900 K, as each ordering's share times its value:
F2-608: 0.4456 × 1.936 = 0.8628
F2-199: 0.2232 × 2.105 = 0.4699
F2-51: 0.1196 × 2.087 = 0.2497
F2-410: 0.1050 × 2.084 = 0.2189
F2-495: 0.0939 × 2.141 = 0.2009
F2-1: 0.0128 × 2.169 = 0.0277
The sum is 2.0299 over shares of 1.0000, which gives 2.030 eV.

The mean density of states of polymorph F3 at 300 K, per eV and atom, every 0.2 eV from -8 eV, with each ordering's valence top or Fermi level at 0:
0.00 0.00 0.00 0.81 4.96 1.37 0.02 0.00 0.00 0.00 0.00 0.00 0.17 0.87 0.38 0.02 0.27 0.68 0.91 1.43 1.56 1.49 1.42 1.44 1.43 1.39 1.25 1.27 1.37 1.19 0.91 0.99 1.07 0.90 1.05 1.54 1.33 1.26 1.50 0.92 0.21 0.01 0.00 0.00 0.00 0.00 0.00 0.00 0.00 0.00 0.01 0.01 0.01 0.11 0.30 0.51 0.41 0.19 0.43 0.59 0.65 0.59 0.55 0.63 0.62 0.72 0.75 0.68 0.69 0.72 0.75

The mean density of states of polymorph F3 at 900 K, per eV and atom, every 0.2 eV from -8 eV, with each ordering's valence top or Fermi level at 0:
0.00 0.03 0.69 2.41 3.36 0.68 0.01 0.00 0.00 0.00 0.01 0.12 0.31 0.71 0.27 0.03 0.38 0.70 0.99 1.47 1.59 1.47 1.41 1.43 1.43 1.40 1.26 1.28 1.33 1.13 0.93 0.97 1.00 0.80 1.14 1.63 1.34 1.32 1.24 0.88 0.24 0.01 0.00 0.00 0.00 0.00 0.00 0.00 0.00 0.00 0.01 0.02 0.08 0.20 0.39 0.46 0.26 0.25 0.45 0.60 0.64 0.61 0.55 0.63 0.68 0.71 0.71 0.68 0.69 0.72 0.76

The mean density of states of polymorph F1 at 300 K, per eV and atom, every 0.2 eV from -8 eV, with each ordering's valence top or Fermi level at 0:
0.00 0.00 0.00 0.62 4.86 1.66 0.02 0.00 0.00 0.00 0.00 0.00 0.17 0.84 0.40 0.02 0.20 0.69 0.82 1.37 1.70 1.49 1.40 1.45 1.38 1.35 1.25 1.26 1.37 1.24 1.03 0.97 1.14 0.92 0.81 1.43 1.44 1.27 1.59 0.98 0.21 0.01 0.00 0.00 0.00 0.00 0.00 0.00 0.00 0.00 0.00 0.01 0.00 0.06 0.30 0.55 0.44 0.21 0.42 0.63 0.64 0.50 0.46 0.60 0.71 0.73 0.78 0.74 0.69 0.69 0.71

The mean density of states of polymorph F1 at 900 K, per eV and atom, every 0.2 eV from -8 eV, with each ordering's valence top or Fermi level at 0:
0.00 0.00 0.00 0.91 5.11 1.14 0.01 0.00 0.00 0.00 0.00 0.00 0.19 0.88 0.35 0.04 0.33 0.64 0.87 1.41 1.67 1.45 1.42 1.47 1.45 1.38 1.23 1.21 1.29 1.21 1.00 0.94 1.06 0.90 1.05 1.66 1.35 1.27 1.41 0.89 0.21 0.01 0.00 0.00 0.00 0.00 0.00 0.00 0.00 0.00 0.00 0.01 0.00 0.09 0.36 0.54 0.40 0.24 0.43 0.56 0.61 0.53 0.53 0.60 0.70 0.73 0.77 0.74 0.70 0.69 0.71

The mean density of states of polymorph F2 at 300 K, per eV and atom, every 0.2 eV from -8 eV, with each ordering's valence top or Fermi level at 0:
0.00 0.00 0.01 1.04 5.13 0.98 0.01 0.00 0.00 0.00 0.00 0.00 0.22 0.91 0.29 0.02 0.36 0.66 0.96 1.49 1.61 1.43 1.36 1.53 1.50 1.30 1.21 1.25 1.38 1.13 0.89 1.01 0.96 0.94 1.26 1.72 1.24 1.17 1.28 0.91 0.22 0.01 0.00 0.00 0.00 0.00 0.00 0.00 0.00 0.00 0.01 0.01 0.02 0.10 0.32 0.55 0.29 0.18 0.42 0.69 0.72 0.67 0.61 0.60 0.58 0.54 0.71 0.80 0.71 0.58 0.70

The mean density of states of polymorph F2 at 900 K, per eV and atom, every 0.2 eV from -8 eV, with each ordering's valence top or Fermi level at 0:
0.01 0.22 0.77 2.25 3.35 0.55 0.00 0.00 0.00 0.00 0.02 0.10 0.36 0.75 0.20 0.14 0.41 0.63 0.99 1.47 1.61 1.43 1.44 1.58 1.50 1.34 1.29 1.24 1.27 1.10 0.94 0.97 0.86 0.91 1.40 1.66 1.33 1.17 1.07 0.81 0.23 0.01 0.00 0.00 0.00 0.00 0.00 0.00 0.00 0.00 0.01 0.02 0.08 0.21 0.41 0.45 0.21 0.23 0.48 0.65 0.70 0.68 0.64 0.61 0.59 0.60 0.71 0.74 0.71 0.65

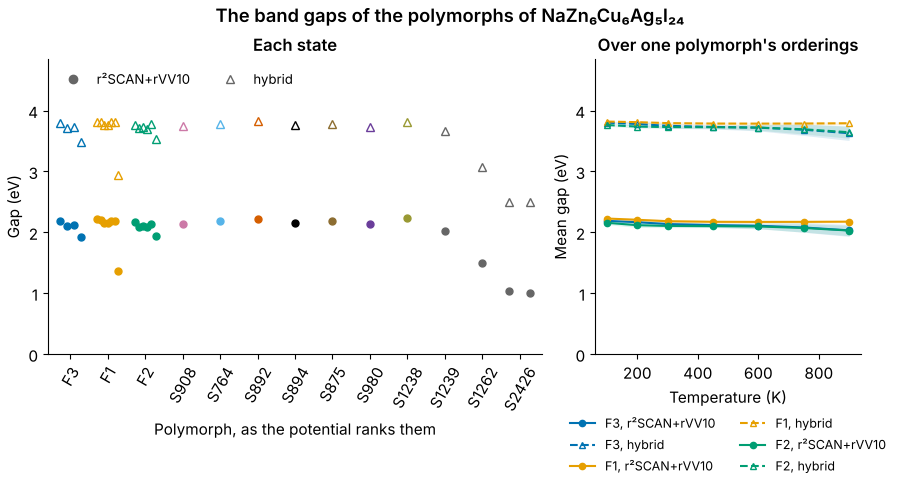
Left, the gaps of each polymorph's states that have DFT, with the hybrid's as triangles; in r²SCAN+rVV10 F3 has 1.92 to 2.19 eV. Right, each polymorph with shared sites averaged over its own static orderings alone, with their spread shaded. In r²SCAN+rVV10 F3 has 2.14 eV at 300 K and 2.03 at 900 K; F1 has 2.18 eV at 300 K and 2.18 at 900 K; F2 has 2.11 eV at 300 K and 2.03 at 900 K.

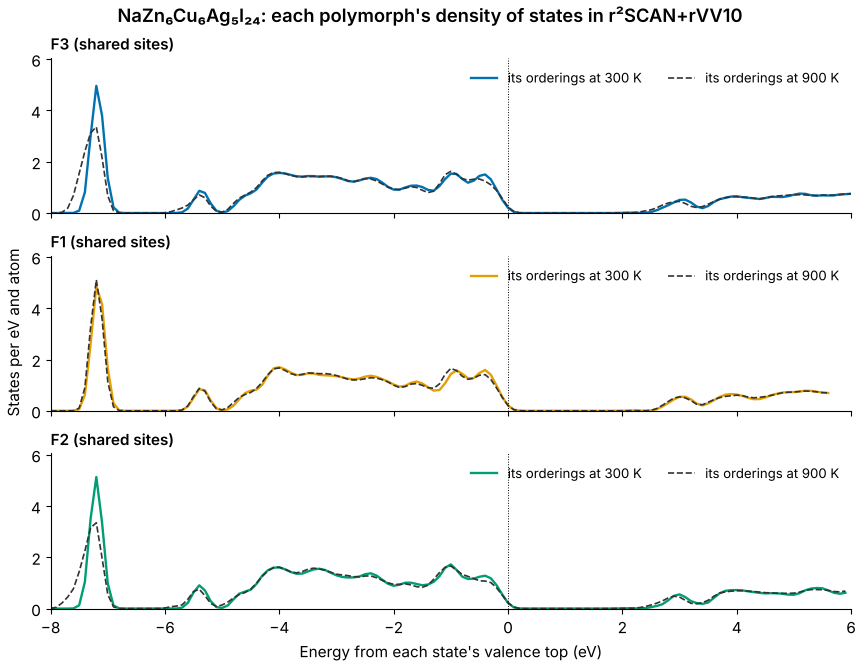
The density of states of F3, F1 and F2, the lowest 3 polymorphs in the potential at 300 K that have DFT. F3, F1 and F2 are each averaged over its own static orderings, as weighted at 300 and 900 K. Each state's valence top is put at 0, and each is smeared by 0.1 eV.
